# The search for the structures of Sn4B6Pb5O18

The nominal charges in Sn4B6Pb5O18 are Sn +2, B +3, Pb +2 and O -2. A search relaxed 28882 starts, in cells of up to 33 atoms, and found 3275 distinct states, numbered from the lowest. These energies come from a learned interatomic potential, not from DFT, and are for static structures at zero pressure. They are in meV per atom above the lowest state. A structure is given by its space group, its conventional cell in Å and degrees, and one atom of each site, with its Wyckoff position and fractional coordinates. Wave vectors and meshes refer to the primitive cell that was calculated, which isn't always the one printed. An atom's neighbours are those within 1.2 times the distance of its nearest, with each distance scaled by the two atoms' covalent radii, and any within the sum of those radii.

## The course of the search

Of the states, 56 lie within 5 meV/atom of the lowest, 111 within 10, 327 within 25, 1203 within 50 and 1823 within 100. After the first search, 3 more lineages each began from starts of their own, and then all were merged. Before the merger the first search ended at 0.0 meV/atom, and the others at +0.2, 0.0 and +0.4. No start reached the lowest state directly: it came from changing or reordering another. Within 50 meV/atom of it, starts reached 1196 states, 693 of them only once and 159 twice. By the Chao1 estimate about 1499 more in that range were missed.

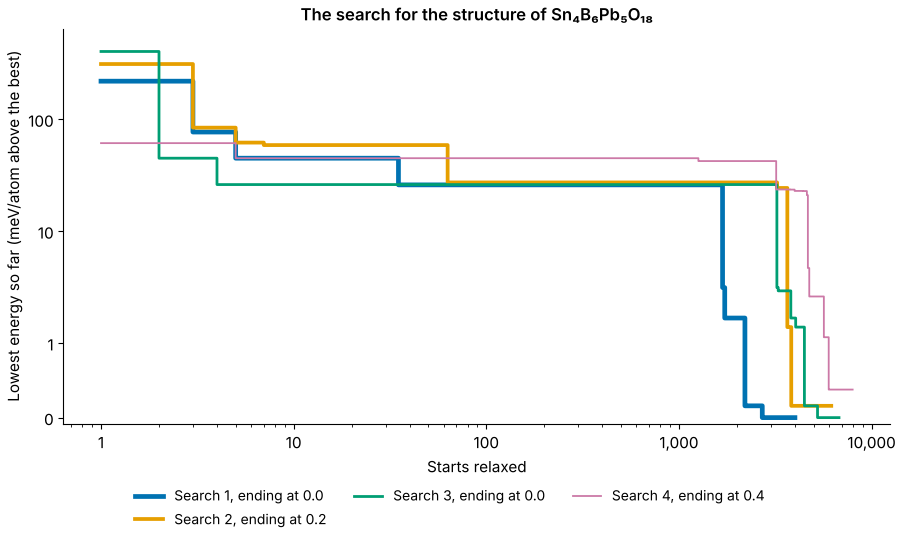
The lowest energy against the number of starts in 4 independent searches, which ended at 0.0, 0.2, 0.0 and 0.4 meV/atom above the lowest state. They were then merged, and 3,960 more starts, not shown, found nothing lower. The energy axis is linear up to 1 meV/atom and logarithmic above.

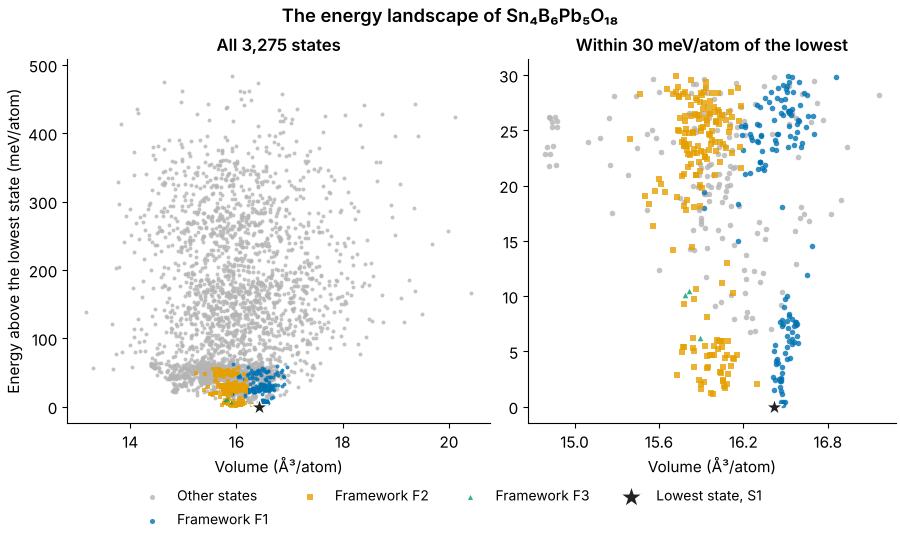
The energy and volume of the 3,275 states that the search relaxed fully, of which 485 lie within 30 meV/atom of the lowest. The lowest, S1, has space group P3 and 16.42 Å³/atom. Only the lower starts were followed to the end, so high states are under-counted. A framework's colour marks any state that loosely matches its geometry, in a cell of any size.

## The low-lying structures

S1, with 33 atoms in the cell that was calculated:
P3; a 8.697, b 8.697, c 8.273, α 90.0, β 90.0, γ 120.0
Sn 1a 0.000 0.000 0.780
Sn 3d 0.990 0.662 0.095
B 3d 0.328 0.325 0.628
B 1c 0.667 0.333 0.245
B 1a 0.000 0.000 0.241
B 1b 0.333 0.667 0.208
Pb 3d 0.007 0.336 0.435
Pb 1b 0.333 0.667 0.774
Pb 1c 0.667 0.333 0.773
O 3d 0.100 0.593 0.619
O 3d 0.848 0.443 0.246
O 3d 0.940 0.820 0.246
O 3d 0.078 0.854 0.639
O 3d 0.430 0.245 0.618
O 3d 0.259 0.485 0.211
Sn has 3 O at 2.05–2.08 Å; B has 3 O at 1.37–1.38 Å; Pb has 3 or 6 O at 2.21–2.66 Å.
Volume 16.42 Å³/atom. Energy 0.0 meV/atom.
By those neighbours, no two Sn share an anion; no two B share an anion; the Pb polyhedra share corners with one another and form sheets. All the bonds between cations and anions together form sheets.

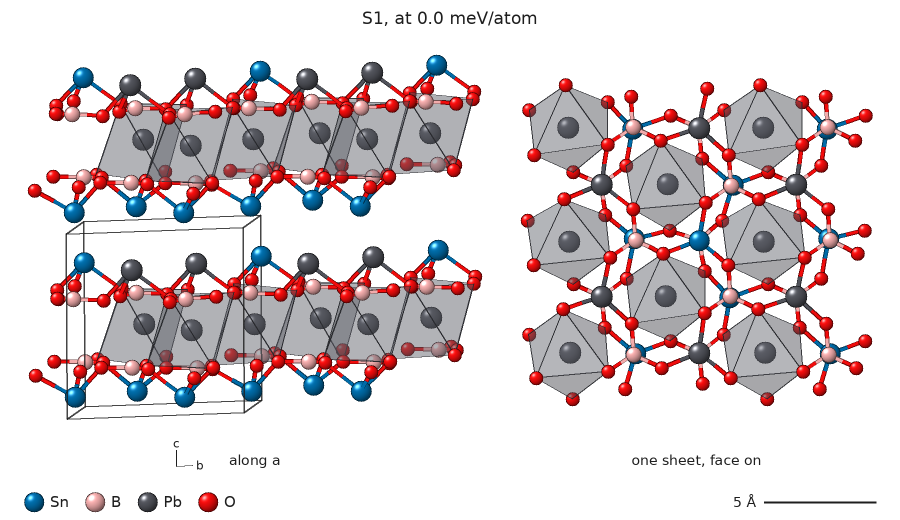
S1, at 0.0 meV/atom, seen along a (left) and as one sheet, face on (right), with its conventional cell outlined. Polyhedra are drawn round Pb where four to nine neighbours enclose it.

S2, with 33 atoms in the cell that was calculated:
R3; a 8.707, b 8.707, c 24.850, α 90.0, β 90.0, γ 120.0
Sn 9b 0.333 0.005 0.113
Sn 3a 0.333 0.667 0.221
B 3a 0.000 0.000 0.067
B 9b 0.336 0.995 0.269
B 3a 0.667 0.333 0.064
B 3a 0.333 0.667 0.072
Pb 3a 0.000 0.000 0.219
Pb 9b 0.327 0.329 0.333
Pb 3a 0.667 0.333 0.220
O 9b 0.926 0.159 0.271
O 9b 0.517 0.097 0.272
O 9b 0.401 0.847 0.070
O 9b 0.819 0.892 0.067
O 9b 0.187 0.442 0.268
O 9b 0.487 0.217 0.063
Sn has 3 O at 2.05–2.08 Å; B has 3 O at 1.37–1.38 Å; Pb has 3 or 6 O at 2.21–2.63 Å.
Volume 16.48 Å³/atom. Energy +0.2 meV/atom.
By those neighbours, no two Sn share an anion; no two B share an anion; the Pb polyhedra share corners with one another and form sheets. All the bonds between cations and anions together form sheets.

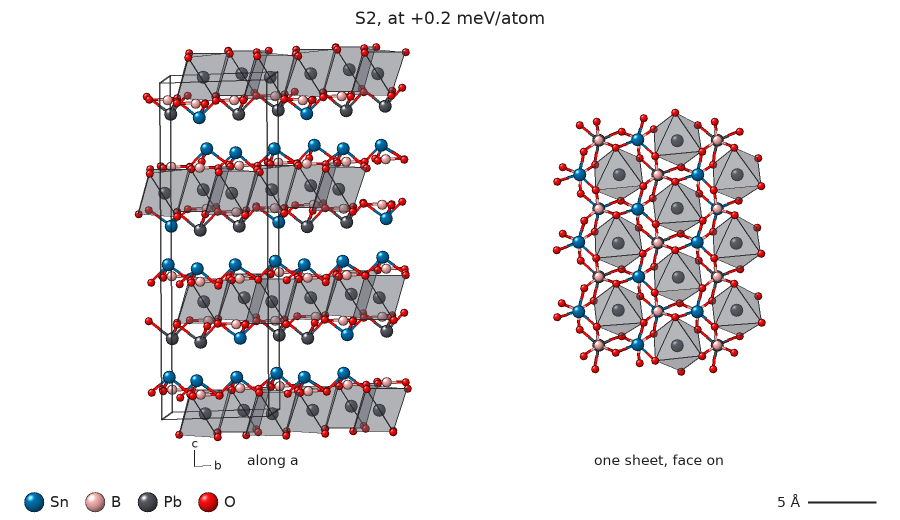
S2, at +0.2 meV/atom, seen along a (left) and as one sheet, face on (right), with its conventional cell outlined. Polyhedra are drawn round Pb where four to nine neighbours enclose it.

S3, with 33 atoms in the cell that was calculated:
P1; a 5.027, b 9.688, c 12.018, α 105.2, β 90.0, γ 105.0
Sn 0.546 0.001 0.657
Sn 0.868 0.663 0.331
Sn 0.864 0.661 0.998
Sn 0.201 0.331 0.992
B 0.704 0.311 0.504
B 0.376 0.683 0.485
B 0.030 0.974 0.170
B 0.715 0.353 0.151
B 0.353 0.647 0.840
B 0.056 0.021 0.816
Pb 0.530 0.987 0.332
Pb 0.539 0.996 0.995
Pb 0.870 0.663 0.667
Pb 0.210 0.324 0.665
Pb 0.203 0.324 0.326
O 0.528 0.219 0.411
O 0.535 0.784 0.579
O 0.925 0.062 0.259
O 0.310 0.988 0.173
O 0.778 0.007 0.800
O 0.184 0.939 0.733
O 0.857 0.877 0.077
O 0.861 0.447 0.251
O 0.630 0.658 0.855
O 0.228 0.734 0.923
O 0.093 0.662 0.476
O 0.497 0.598 0.401
O 0.204 0.557 0.740
O 0.200 0.111 0.918
O 0.980 0.315 0.507
O 0.607 0.403 0.593
O 0.438 0.339 0.134
O 0.843 0.265 0.072
Sn has 3 O at 2.05–2.08 Å; B has 3 O at 1.37–1.38 Å; Pb has 3 or 6 O at 2.20–2.65 Å.
Volume 16.48 Å³/atom. Energy +0.4 meV/atom.
By those neighbours, no two Sn share an anion; no two B share an anion; the Pb polyhedra share corners with one another and form chains. All the bonds between cations and anions together form sheets.

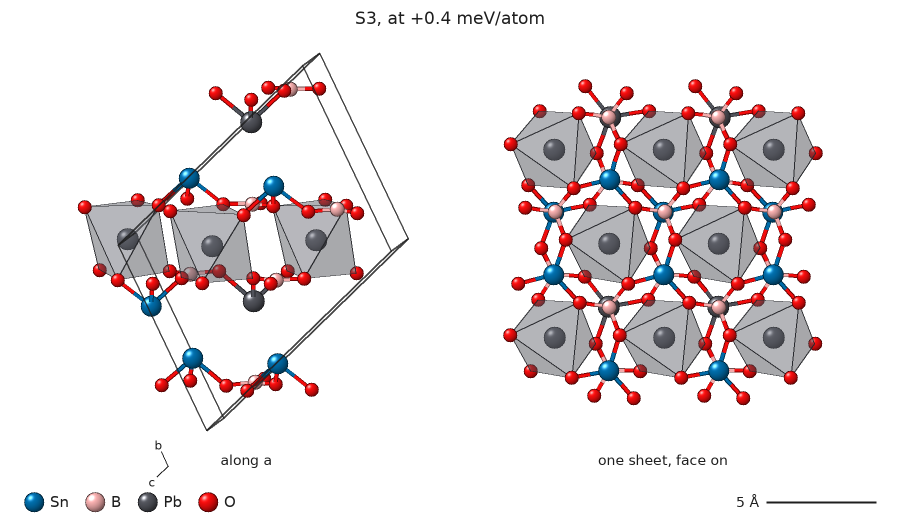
S3, at +0.4 meV/atom, seen along a (left) and as one sheet, face on (right), with its conventional cell outlined. Polyhedra are drawn round Pb where four to nine neighbours enclose it.

S4, with 33 atoms in the cell that was calculated:
P-1; a 5.018, b 9.703, c 12.037, α 105.5, β 90.2, γ 104.8
Sn 2i 0.515 0.503 0.165
Sn 2i 0.837 0.166 0.508
B 2i 0.676 0.814 0.006
B 2i 0.981 0.480 0.679
B 2i 0.682 0.854 0.654
Pb 1h 0.500 0.500 0.500
Pb 2i 0.819 0.172 0.836
Pb 2i 0.831 0.168 0.174
O 2i 0.494 0.713 0.918
O 2i 0.855 0.559 0.764
O 2i 0.264 0.501 0.689
O 2i 0.829 0.385 0.580
O 2i 0.821 0.938 0.758
O 2i 0.588 0.149 0.367
O 2i 0.190 0.235 0.426
O 2i 0.044 0.174 0.995
O 2i 0.421 0.094 0.906
Sn has 3 O at 2.05–2.09 Å; B has 3 O at 1.37–1.38 Å; Pb has 3 or 6 O at 2.20–2.65 Å.
Volume 16.50 Å³/atom. Energy +0.4 meV/atom.
By those neighbours, no two Sn share an anion; no two B share an anion; the Pb polyhedra share corners with one another and form isolated groups and chains. All the bonds between cations and anions together form sheets.

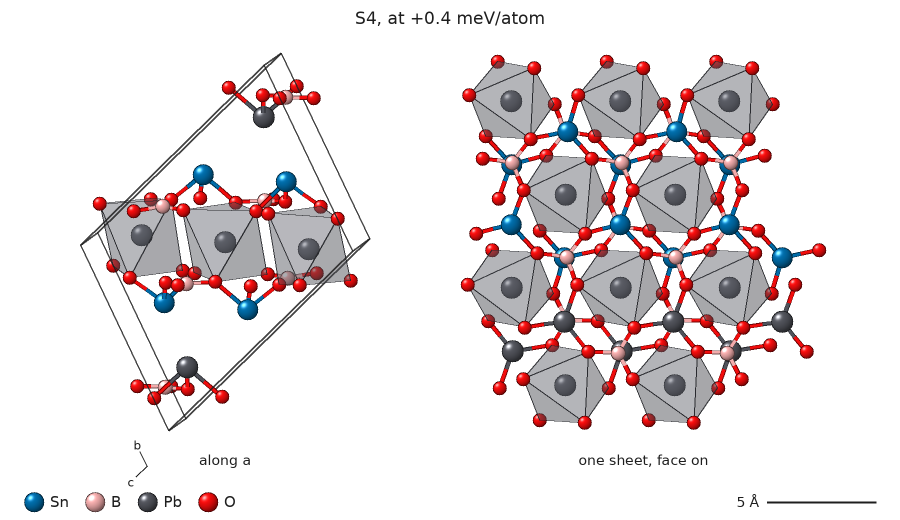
S4, at +0.4 meV/atom, seen along a (left) and as one sheet, face on (right), with its conventional cell outlined. Polyhedra are drawn round Pb where four to nine neighbours enclose it.

S5, with 33 atoms in the cell that was calculated:
P1; a 5.028, b 8.272, c 13.306, α 90.0, β 100.9, γ 90.1
Sn 0.383 0.325 0.566
Sn 0.053 0.330 0.902
Sn 0.166 0.656 0.122
Sn 0.715 0.337 0.235
B 0.375 0.797 0.568
B 0.495 0.194 0.790
B 0.047 0.797 0.903
B 0.157 0.197 0.124
B 0.724 0.801 0.232
B 0.830 0.192 0.457
Pb 0.497 0.647 0.791
Pb 0.606 0.995 0.014
Pb 0.272 0.991 0.342
Pb 0.821 0.649 0.455
Pb 0.938 0.986 0.681
O 0.551 0.800 0.661
O 0.344 0.191 0.693
O 0.152 0.796 0.815
O 0.771 0.807 0.897
O 0.108 0.181 0.470
O 0.707 0.189 0.541
O 0.218 0.795 0.997
O 0.009 0.188 0.025
O 0.445 0.800 0.218
O 0.850 0.804 0.148
O 0.772 0.194 0.805
O 0.367 0.187 0.873
O 0.877 0.811 0.329
O 0.674 0.198 0.360
O 0.100 0.798 0.565
O 0.474 0.798 0.478
O 0.435 0.198 0.139
O 0.025 0.192 0.205
Sn has 3 O at 2.06–2.08 Å; B has 3 O at 1.37–1.38 Å; Pb has 3 or 6 O at 2.20–2.63 Å.
Volume 16.47 Å³/atom. Energy +0.4 meV/atom.
By those neighbours, no two Sn share an anion; no two B share an anion; the Pb polyhedra share corners with one another and form chains. All the bonds between cations and anions together form sheets.

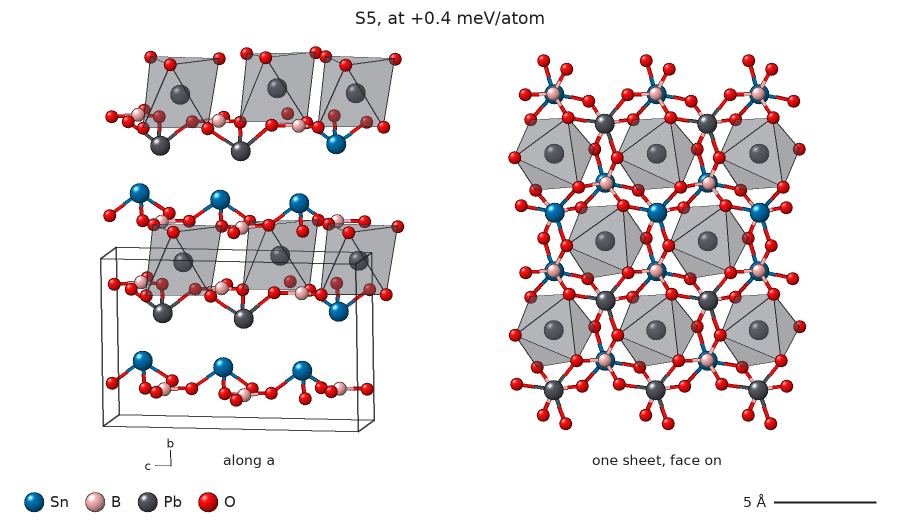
S5, at +0.4 meV/atom, seen along a (left) and as one sheet, face on (right), with its conventional cell outlined. Polyhedra are drawn round Pb where four to nine neighbours enclose it.

S6, with 33 atoms in the cell that was calculated:
P-1; a 5.024, b 8.285, c 13.299, α 90.0, β 79.1, γ 89.9
Sn 2i 0.948 0.830 0.113
Sn 2i 0.721 0.162 0.557
B 2i 0.957 0.297 0.109
B 2i 0.608 0.306 0.778
B 2i 0.727 0.697 0.554
Pb 2i 0.166 0.509 0.666
Pb 2i 0.603 0.851 0.777
Pb 1e 0.500 0.500 0.000
O 2i 0.881 0.302 0.014
O 2i 0.399 0.309 0.862
O 2i 0.871 0.318 0.793
O 2i 0.550 0.299 0.682
O 2i 0.783 0.686 0.651
O 2i 0.539 0.301 0.459
O 2i 0.064 0.305 0.530
O 2i 0.774 0.704 0.886
O 2i 0.238 0.699 0.804
Sn has 3 O at 2.06–2.08 Å; B has 3 O at 1.37–1.38 Å; Pb has 3 or 6 O at 2.19–2.63 Å.
Volume 16.48 Å³/atom. Energy +1.1 meV/atom.
By those neighbours, no two Sn share an anion; no two B share an anion; the Pb polyhedra share corners with one another and form chains. All the bonds between cations and anions together form sheets.

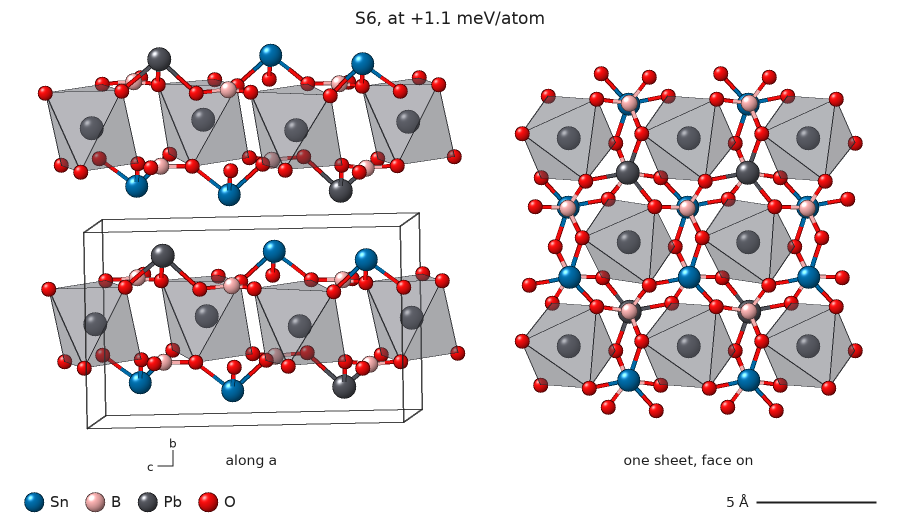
S6, at +1.1 meV/atom, seen along a (left) and as one sheet, face on (right), with its conventional cell outlined. Polyhedra are drawn round Pb where four to nine neighbours enclose it.

S7, with 33 atoms in the cell that was calculated:
P1; a 5.016, b 8.572, c 13.215, α 77.4, β 79.4, γ 73.6
Sn 0.619 0.650 0.283
Sn 0.896 0.680 0.609
Sn 0.824 0.355 0.087
Sn 0.245 0.662 0.946
B 0.702 0.191 0.545
B 0.388 0.811 0.478
B 0.013 0.210 0.878
B 0.761 0.813 0.810
B 0.326 0.210 0.210
B 0.098 0.783 0.150
Pb 0.487 0.369 0.753
Pb 0.550 0.010 0.015
Pb 0.892 0.006 0.337
Pb 0.201 0.346 0.430
Pb 0.217 0.014 0.689
O 0.501 0.235 0.626
O 0.541 0.825 0.380
O 0.904 0.220 0.787
O 0.300 0.183 0.872
O 0.815 0.792 0.163
O 0.230 0.752 0.236
O 0.838 0.225 0.970
O 0.868 0.846 0.706
O 0.606 0.206 0.194
O 0.200 0.196 0.129
O 0.108 0.812 0.487
O 0.503 0.799 0.567
O 0.172 0.217 0.307
O 0.235 0.813 0.049
O 0.983 0.175 0.546
O 0.611 0.169 0.458
O 0.515 0.767 0.834
O 0.901 0.835 0.884
Sn has 3 O at 2.05–2.09 Å; B has 3 O at 1.36–1.39 Å; Pb has 3 or 6 O at 2.19–2.81 Å.
Volume 15.98 Å³/atom. Energy +1.1 meV/atom.
By those neighbours, no two Sn share an anion; no two B share an anion; the Pb polyhedra share corners with one another and form chains. All the bonds between cations and anions together form sheets.

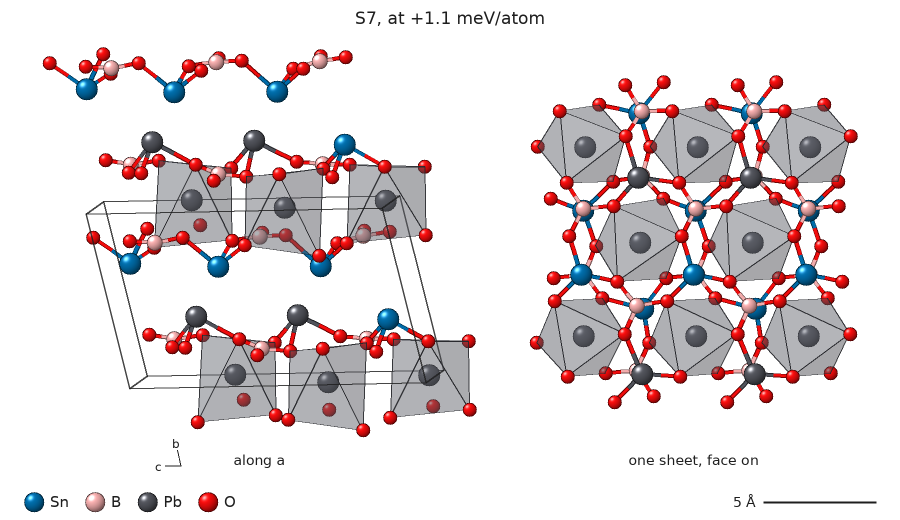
S7, at +1.1 meV/atom, seen along a (left) and as one sheet, face on (right), with its conventional cell outlined. Polyhedra are drawn round Pb where four to nine neighbours enclose it.

S8, with 33 atoms in the cell that was calculated:
P1; a 4.994, b 8.615, c 13.162, α 108.6, β 99.9, γ 90.8
Sn 0.633 0.392 0.071
Sn 0.805 0.091 0.446
Sn 0.310 0.761 0.404
Sn 0.002 0.079 0.730
B 0.729 0.002 0.193
B 0.790 0.525 0.318
B 0.347 0.319 0.526
B 0.446 0.862 0.655
B 0.037 0.664 0.862
B 0.088 0.186 0.989
Pb 0.249 0.271 0.270
Pb 0.512 0.414 0.779
Pb 0.903 0.583 0.590
Pb 0.183 0.780 0.114
Pb 0.567 0.908 0.916
O 0.550 0.911 0.101
O 0.815 0.394 0.226
O 0.139 0.233 0.443
O 0.614 0.305 0.511
O 0.284 0.267 0.079
O 0.818 0.179 0.001
O 0.293 0.426 0.621
O 0.501 0.763 0.557
O 0.829 0.599 0.773
O 0.296 0.615 0.868
O 0.017 0.581 0.399
O 0.539 0.582 0.324
O 0.986 0.791 0.951
O 0.165 0.113 0.891
O 0.632 0.073 0.288
O 0.002 0.015 0.190
O 0.647 0.961 0.735
O 0.184 0.859 0.677
Sn has 3 O at 2.05–2.09 Å; B has 3 O at 1.36–1.39 Å; Pb has 3 to 6 O at 2.18–2.73 Å.
Volume 15.97 Å³/atom. Energy +1.3 meV/atom.
By those neighbours, no two Sn share an anion; no two B share an anion; the Pb polyhedra share corners with one another and form chains. All the bonds between cations and anions together form sheets.

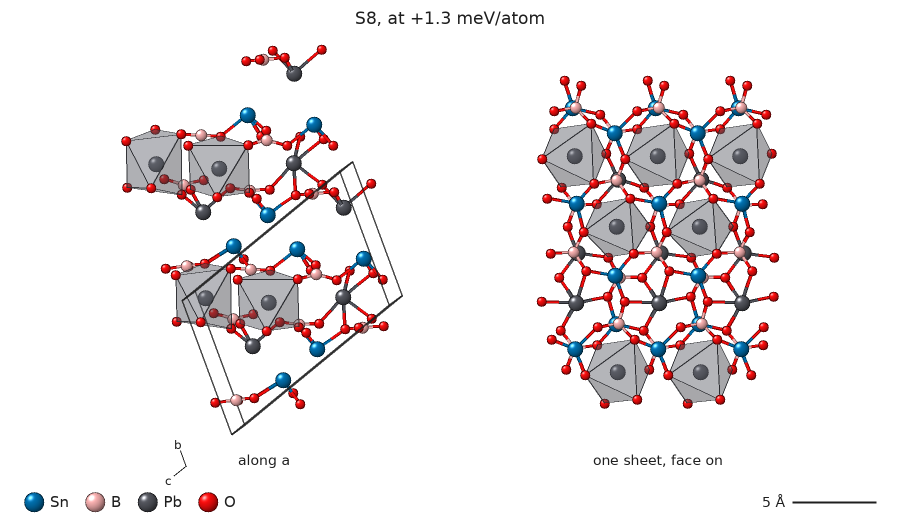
S8, at +1.3 meV/atom, seen along a (left) and as one sheet, face on (right), with its conventional cell outlined. Polyhedra are drawn round Pb where four to nine neighbours enclose it.

S9, with 33 atoms in the cell that was calculated:
P-1; a 8.687, b 8.705, c 9.681, α 63.3, β 63.6, γ 60.1
Sn 2i 0.441 0.781 0.659
Sn 2i 0.890 0.548 0.335
B 2i 0.934 0.277 0.187
B 2i 0.605 0.927 0.209
B 2i 0.732 0.405 0.804
Pb 2i 0.656 0.673 0.000
Pb 2i 0.782 0.111 0.659
Pb 1a 0.000 0.000 0.000
O 2i 0.826 0.199 0.192
O 2i 0.118 0.174 0.178
O 2i 0.857 0.459 0.187
O 2i 0.505 0.854 0.197
O 2i 0.788 0.824 0.208
O 2i 0.526 0.108 0.212
O 2i 0.844 0.473 0.807
O 2i 0.551 0.518 0.803
O 2i 0.794 0.221 0.817
Sn has 3 O at 2.06–2.08 Å; B has 3 O at 1.37–1.38 Å; Pb has 3 or 6 O at 2.19–2.59 Å.
Volume 16.47 Å³/atom. Energy +1.4 meV/atom.
By those neighbours, no two Sn share an anion; no two B share an anion; the Pb polyhedra share corners with one another and form chains. All the bonds between cations and anions together form sheets.

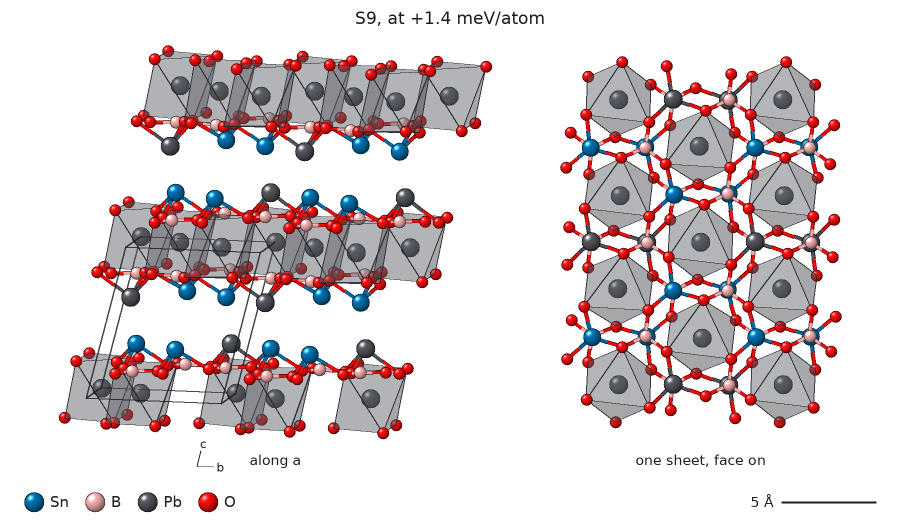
S9, at +1.4 meV/atom, seen along a (left) and as one sheet, face on (right), with its conventional cell outlined. Polyhedra are drawn round Pb where four to nine neighbours enclose it.

S10, with 33 atoms in the cell that was calculated:
P1; a 8.259, b 8.696, c 8.700, α 60.1, β 89.7, γ 89.9
Sn 0.659 0.928 0.745
Sn 0.340 0.923 0.411
Sn 0.660 0.261 0.071
Sn 0.339 0.257 0.737
B 0.205 0.254 0.072
B 0.813 0.252 0.746
B 0.202 0.590 0.413
B 0.796 0.594 0.069
B 0.186 0.932 0.735
B 0.795 0.930 0.410
Pb 0.341 0.597 0.069
Pb 0.998 0.923 0.080
Pb 0.000 0.261 0.402
Pb 0.658 0.587 0.413
Pb 0.999 0.592 0.741
O 0.792 0.697 0.886
O 0.810 0.071 0.818
O 0.812 0.323 0.857
O 0.174 0.820 0.916
O 0.205 0.179 0.964
O 0.192 0.435 0.999
O 0.796 0.039 0.229
O 0.794 0.412 0.148
O 0.805 0.673 0.171
O 0.205 0.146 0.253
O 0.192 0.512 0.310
O 0.205 0.772 0.334
O 0.825 0.363 0.566
O 0.809 0.750 0.482
O 0.793 0.004 0.518
O 0.204 0.487 0.595
O 0.186 0.862 0.624
O 0.188 0.113 0.665
Sn has 3 O at 2.06–2.08 Å; B has 3 O at 1.37–1.38 Å; Pb has 3 or 6 O at 2.18–2.61 Å.
Volume 16.42 Å³/atom. Energy +1.5 meV/atom.
By those neighbours, no two Sn share an anion; no two B share an anion; the Pb polyhedra share corners with one another and form chains. All the bonds between cations and anions together form sheets.

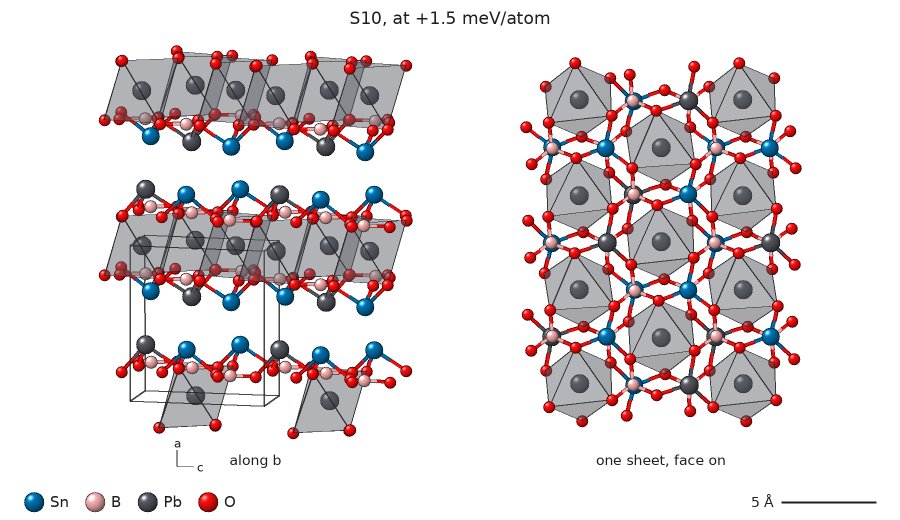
S10, at +1.5 meV/atom, seen along b (left) and as one sheet, face on (right), with its conventional cell outlined. Polyhedra are drawn round Pb where four to nine neighbours enclose it.

S11, with 33 atoms in the cell that was calculated:
P1; a 5.021, b 8.477, c 13.239, α 77.5, β 79.4, γ 74.2
Sn 0.500 0.638 0.259
Sn 0.467 0.351 0.741
Sn 0.783 0.350 0.068
Sn 0.184 0.640 0.932
B 0.597 0.191 0.538
B 0.372 0.797 0.462
B 0.965 0.204 0.865
B 0.659 0.796 0.799
B 0.309 0.194 0.201
B 0.002 0.786 0.135
Pb 0.483 0.995 0.000
Pb 0.872 0.661 0.590
Pb 0.829 0.996 0.323
Pb 0.095 0.327 0.410
Pb 0.138 0.993 0.677
O 0.785 0.176 0.449
O 0.287 0.767 0.377
O 0.164 0.218 0.780
O 0.707 0.188 0.851
O 0.803 0.771 0.220
O 0.260 0.801 0.148
O 0.022 0.197 0.964
O 0.615 0.834 0.695
O 0.538 0.177 0.124
O 0.040 0.238 0.180
O 0.185 0.811 0.552
O 0.640 0.811 0.461
O 0.352 0.156 0.305
O 0.945 0.794 0.035
O 0.680 0.223 0.623
O 0.329 0.177 0.539
O 0.430 0.813 0.875
O 0.927 0.751 0.820
Sn has 3 O at 2.05–2.10 Å; B has 3 O at 1.36–1.38 Å; Pb has 3 or 6 O at 2.20–2.77 Å.
Volume 15.90 Å³/atom. Energy +1.6 meV/atom.
By those neighbours, no two Sn share an anion; no two B share an anion; the Pb polyhedra share corners with one another and form isolated groups and chains. All the bonds between cations and anions together form sheets.

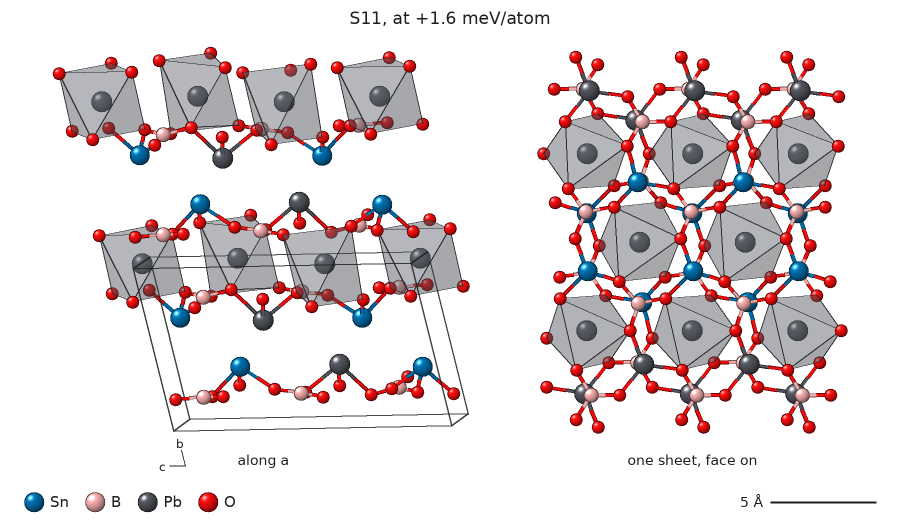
S11, at +1.6 meV/atom, seen along a (left) and as one sheet, face on (right), with its conventional cell outlined. Polyhedra are drawn round Pb where four to nine neighbours enclose it.

S12, with 33 atoms in the cell that was calculated:
P1; a 8.583, b 8.654, c 8.677, α 60.6, β 80.1, γ 70.8
Sn 0.783 0.736 0.997
Sn 0.091 0.959 0.665
Sn 0.086 0.303 0.980
Sn 0.097 0.635 0.328
B 0.640 0.787 0.674
B 0.244 0.920 0.000
B 0.626 0.123 0.999
B 0.210 0.262 0.331
B 0.627 0.471 0.328
B 0.235 0.586 0.667
Pb 0.436 0.523 0.994
Pb 0.785 0.078 0.322
Pb 0.437 0.871 0.325
Pb 0.781 0.406 0.652
Pb 0.440 0.185 0.658
O 0.649 0.284 0.414
O 0.229 0.864 0.883
O 0.221 0.148 0.511
O 0.630 0.569 0.147
O 0.631 0.868 0.780
O 0.241 0.431 0.264
O 0.651 0.603 0.754
O 0.177 0.201 0.225
O 0.231 0.480 0.848
O 0.630 0.895 0.494
O 0.601 0.202 0.110
O 0.252 0.761 0.598
O 0.656 0.934 0.077
O 0.226 0.514 0.559
O 0.249 0.801 0.180
O 0.615 0.233 0.819
O 0.602 0.560 0.430
O 0.265 0.092 0.943
Sn has 3 O at 2.04–2.09 Å; B has 3 O at 1.36–1.39 Å; Pb has 3 or 6 O at 2.19–2.82 Å.
Volume 16.07 Å³/atom. Energy +1.7 meV/atom.
By those neighbours, no two Sn share an anion; no two B share an anion; the Pb polyhedra share corners with one another and form sheets. All the bonds between cations and anions together form sheets.

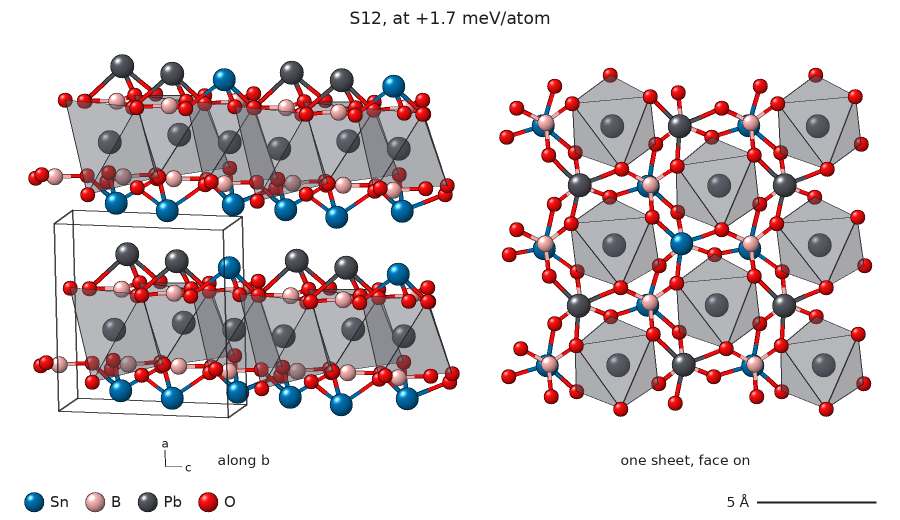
S12, at +1.7 meV/atom, seen along b (left) and as one sheet, face on (right), with its conventional cell outlined. Polyhedra are drawn round Pb where four to nine neighbours enclose it.

S13, with 33 atoms in the cell that was calculated:
P-1; a 5.026, b 8.265, c 13.314, α 89.8, β 79.2, γ 89.8
Sn 2i 0.729 0.343 0.556
Sn 2i 0.616 0.669 0.777
B 2i 0.396 0.802 0.225
B 2i 0.712 0.799 0.555
B 2i 0.942 0.194 0.114
Pb 2i 0.833 0.997 0.340
Pb 2i 0.053 0.345 0.886
Pb 1d 0.500 0.000 0.000
O 2i 0.294 0.801 0.136
O 2i 0.776 0.202 0.681
O 2i 0.579 0.805 0.474
O 2i 0.990 0.798 0.538
O 2i 0.566 0.808 0.653
O 2i 0.100 0.193 0.018
O 2i 0.938 0.810 0.801
O 2i 0.336 0.808 0.875
O 2i 0.327 0.189 0.780
Sn has 3 O at 2.06–2.08 Å; B has 3 O at 1.37–1.38 Å; Pb has 3 or 6 O at 2.19–2.62 Å.
Volume 16.46 Å³/atom. Energy +1.8 meV/atom.
By those neighbours, no two Sn share an anion; no two B share an anion; the Pb polyhedra share corners with one another and form chains. All the bonds between cations and anions together form sheets.

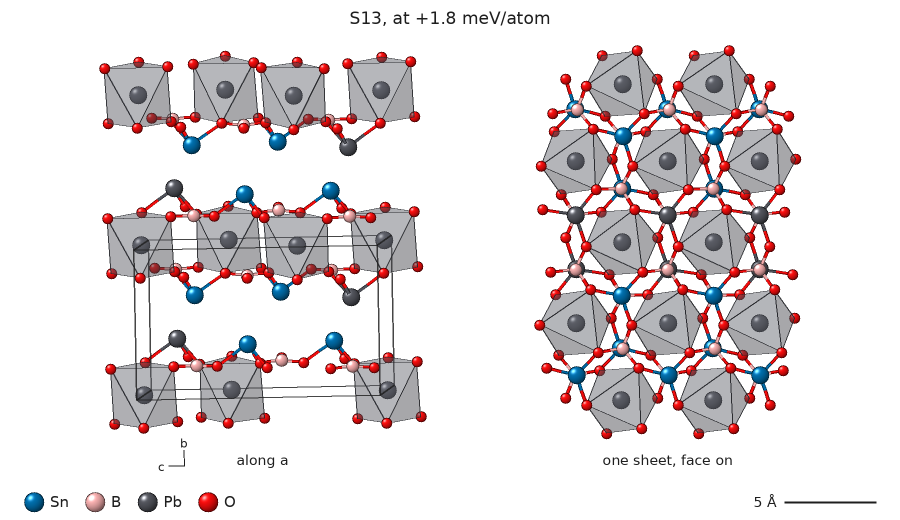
S13, at +1.8 meV/atom, seen along a (left) and as one sheet, face on (right), with its conventional cell outlined. Polyhedra are drawn round Pb where four to nine neighbours enclose it.

S14, with 33 atoms in the cell that was calculated:
P1; a 4.989, b 9.912, c 11.259, α 102.1, β 102.8, γ 90.1
Sn 0.717 0.038 0.380
Sn 0.380 0.379 0.706
Sn 0.011 0.316 0.962
Sn 0.050 0.712 0.046
B 0.299 0.676 0.471
B 0.809 0.339 0.535
B 0.962 0.013 0.804
B 0.482 0.673 0.868
B 0.611 0.337 0.136
B 0.156 0.006 0.203
Pb 0.350 0.990 0.629
Pb 0.552 0.016 0.006
Pb 0.207 0.347 0.335
Pb 0.688 0.650 0.295
Pb 0.888 0.686 0.673
O 0.218 0.769 0.563
O 0.880 0.237 0.445
O 0.773 0.939 0.704
O 0.237 0.987 0.810
O 0.906 0.002 0.232
O 0.367 0.101 0.272
O 0.885 0.109 0.896
O 0.523 0.582 0.763
O 0.401 0.265 0.044
O 0.879 0.313 0.125
O 0.544 0.346 0.549
O 0.012 0.437 0.606
O 0.564 0.425 0.240
O 0.199 0.916 0.098
O 0.575 0.656 0.475
O 0.112 0.599 0.371
O 0.231 0.671 0.897
O 0.693 0.768 0.936
Sn has 3 O at 2.04–2.09 Å; B has 3 O at 1.36–1.39 Å; Pb has 3 or 6 O at 2.19–2.79 Å.
Volume 16.07 Å³/atom. Energy +1.9 meV/atom.
By those neighbours, no two Sn share an anion; no two B share an anion; the Pb polyhedra share corners with one another and form chains. All the bonds between cations and anions together form sheets.

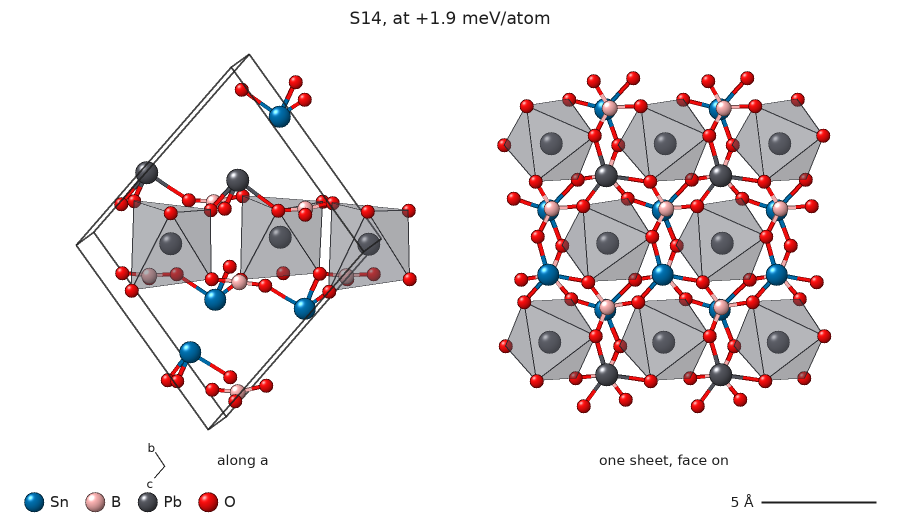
S14, at +1.9 meV/atom, seen along a (left) and as one sheet, face on (right), with its conventional cell outlined. Polyhedra are drawn round Pb where four to nine neighbours enclose it.

S15, with 33 atoms in the cell that was calculated:
P1; a 5.021, b 8.616, c 13.192, α 108.4, β 100.7, γ 90.3
Sn 0.026 0.151 0.831
Sn 0.212 0.834 0.201
Sn 0.673 0.501 0.161
Sn 0.853 0.185 0.535
B 0.406 0.399 0.609
B 0.490 0.930 0.749
B 0.056 0.742 0.944
B 0.117 0.266 0.076
B 0.757 0.056 0.279
B 0.812 0.600 0.407
Pb 0.329 0.831 0.490
Pb 0.514 0.520 0.875
Pb 0.604 0.008 0.022
Pb 0.264 0.327 0.340
Pb 0.927 0.666 0.674
O 0.567 0.482 0.707
O 0.335 0.819 0.658
O 0.158 0.663 0.853
O 0.780 0.754 0.935
O 0.090 0.591 0.418
O 0.714 0.712 0.488
O 0.236 0.803 0.042
O 0.992 0.140 0.983
O 0.479 0.041 0.260
O 0.891 0.983 0.195
O 0.768 0.943 0.757
O 0.375 0.025 0.833
O 0.905 0.152 0.378
O 0.643 0.496 0.315
O 0.128 0.386 0.596
O 0.529 0.331 0.520
O 0.383 0.310 0.085
O 0.971 0.334 0.156
Sn has 3 O at 2.05–2.09 Å; B has 3 O at 1.36–1.39 Å; Pb has 3 or 6 O at 2.19–2.77 Å.
Volume 16.08 Å³/atom. Energy +2.0 meV/atom.
By those neighbours, no two Sn share an anion; no two B share an anion; the Pb polyhedra share corners with one another and form chains. All the bonds between cations and anions together form sheets.

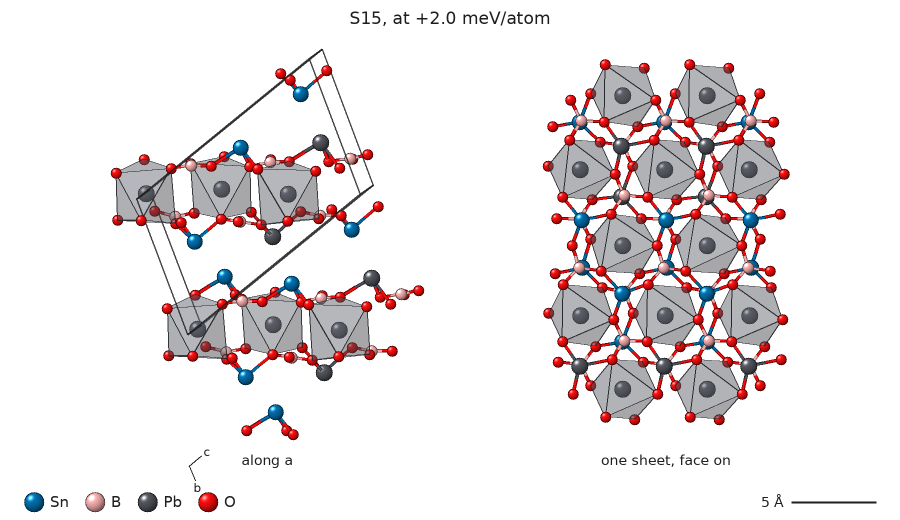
S15, at +2.0 meV/atom, seen along a (left) and as one sheet, face on (right), with its conventional cell outlined. Polyhedra are drawn round Pb where four to nine neighbours enclose it.

S16, with 33 atoms in the cell that was calculated:
P1; a 4.990, b 8.593, c 13.130, α 108.3, β 100.3, γ 90.4
Sn 0.683 0.495 0.126
Sn 0.186 0.828 0.169
Sn 0.982 0.177 0.799
Sn 0.485 0.510 0.842
B 0.756 0.592 0.381
B 0.707 0.064 0.254
B 0.135 0.271 0.048
B 0.033 0.735 0.920
B 0.462 0.941 0.714
B 0.412 0.412 0.587
Pb 0.864 0.195 0.510
Pb 0.584 0.003 0.984
Pb 0.925 0.689 0.662
Pb 0.304 0.810 0.458
Pb 0.243 0.316 0.306
O 0.852 0.521 0.287
O 0.672 0.195 0.343
O 0.345 0.357 0.130
O 0.873 0.276 0.068
O 0.685 0.429 0.582
O 0.236 0.317 0.495
O 0.185 0.172 0.949
O 0.983 0.835 0.019
O 0.208 0.998 0.716
O 0.684 0.002 0.799
O 0.961 0.007 0.252
O 0.485 0.003 0.170
O 0.497 0.811 0.625
O 0.317 0.485 0.681
O 0.484 0.575 0.386
O 0.933 0.688 0.473
O 0.295 0.729 0.900
O 0.823 0.648 0.839
Sn has 3 O at 2.06–2.10 Å; B has 3 O at 1.37–1.39 Å; Pb has 3 or 6 O at 2.19–2.83 Å.
Volume 15.90 Å³/atom. Energy +2.1 meV/atom.
By those neighbours, no two Sn share an anion; no two B share an anion; the Pb polyhedra share corners with one another and form isolated groups and chains. All the bonds between cations and anions together form sheets.

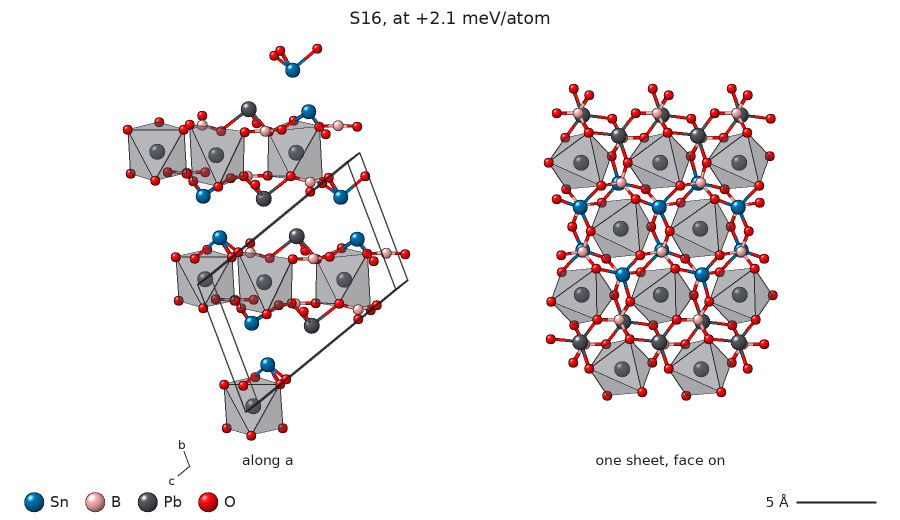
S16, at +2.1 meV/atom, seen along a (left) and as one sheet, face on (right), with its conventional cell outlined. Polyhedra are drawn round Pb where four to nine neighbours enclose it.

S17, with 33 atoms in the cell that was calculated:
P1; a 5.019, b 10.076, c 11.217, α 103.0, β 102.8, γ 90.7
Sn 0.372 0.963 0.626
Sn 0.721 0.019 0.370
Sn 0.071 0.692 0.048
Sn 0.024 0.291 0.949
B 0.830 0.322 0.524
B 0.265 0.660 0.473
B 0.133 0.993 0.197
B 0.630 0.324 0.131
B 0.465 0.658 0.866
B 0.961 0.991 0.799
Pb 0.547 0.991 0.998
Pb 0.686 0.623 0.299
Pb 0.878 0.662 0.675
Pb 0.409 0.359 0.698
Pb 0.218 0.320 0.322
O 0.655 0.217 0.445
O 0.440 0.764 0.552
O 0.006 0.076 0.279
O 0.410 0.011 0.208
O 0.684 0.973 0.787
O 0.088 0.907 0.717
O 0.978 0.894 0.100
O 0.773 0.403 0.245
O 0.327 0.746 0.942
O 0.743 0.653 0.897
O 0.995 0.647 0.478
O 0.361 0.567 0.385
O 0.322 0.579 0.752
O 0.116 0.089 0.896
O 0.100 0.336 0.518
O 0.734 0.415 0.612
O 0.351 0.330 0.100
O 0.767 0.236 0.055
Sn has 3 O at 2.04–2.10 Å; B has 3 O at 1.37–1.39 Å; Pb has 3 or 6 O at 2.20–2.75 Å.
Volume 16.30 Å³/atom. Energy +2.1 meV/atom.

S18, with 33 atoms in the cell that was calculated:
P1; a 4.987, b 8.583, c 13.179, α 108.6, β 100.0, γ 90.7
Sn 0.635 0.396 0.069
Sn 0.810 0.107 0.447
Sn 0.508 0.427 0.776
Sn 0.005 0.096 0.733
B 0.739 0.003 0.193
B 0.780 0.528 0.313
B 0.368 0.324 0.525
B 0.466 0.868 0.656
B 0.030 0.665 0.856
B 0.095 0.189 0.989
Pb 0.253 0.278 0.268
Pb 0.302 0.777 0.404
Pb 0.915 0.602 0.589
Pb 0.188 0.781 0.110
Pb 0.571 0.915 0.914
O 0.563 0.909 0.101
O 0.822 0.397 0.223
O 0.167 0.225 0.444
O 0.629 0.327 0.503
O 0.292 0.267 0.080
O 0.825 0.182 0.000
O 0.312 0.421 0.622
O 0.520 0.760 0.559
O 0.806 0.600 0.775
O 0.287 0.616 0.850
O 0.992 0.582 0.401
O 0.530 0.590 0.307
O 0.998 0.793 0.948
O 0.176 0.119 0.892
O 0.643 0.078 0.287
O 0.014 0.018 0.189
O 0.674 0.954 0.738
O 0.199 0.881 0.670
Sn has 3 O at 2.05–2.09 Å; B has 3 O at 1.36–1.40 Å; Pb has 3 to 6 O at 2.18–2.72 Å.
Volume 15.92 Å³/atom. Energy +2.2 meV/atom.

S19, with 33 atoms in the cell that was calculated:
P-1; a 5.026, b 9.664, c 12.034, α 74.8, β 90.0, γ 74.9
Sn 2i 0.334 0.332 0.832
Sn 2i 0.334 0.337 0.498
B 2i 0.160 0.684 0.011
B 2i 0.479 0.027 0.675
B 2i 0.173 0.647 0.657
Pb 2i 0.010 0.988 0.162
Pb 1b 0.000 0.000 0.500
Pb 2i 0.337 0.327 0.168
O 2i 0.224 0.777 0.913
O 2i 0.675 0.938 0.762
O 2i 0.210 0.020 0.682
O 2i 0.554 0.119 0.579
O 2i 0.119 0.549 0.754
O 2i 0.567 0.332 0.355
O 2i 0.041 0.266 0.423
O 2i 0.107 0.327 0.977
O 2i 0.636 0.400 0.903
Sn has 3 O at 2.05–2.08 Å; B has 3 O at 1.37–1.38 Å; Pb has 3 or 6 O at 2.17–2.60 Å.
Volume 16.46 Å³/atom. Energy +2.3 meV/atom.

S20, with 33 atoms in the cell that was calculated:
P1; a 8.680, b 8.680, c 9.719, α 63.5, β 63.5, γ 60.0
Sn 0.445 0.780 0.660
Sn 0.217 0.890 0.335
Sn 0.890 0.552 0.335
Sn 0.555 0.225 0.335
B 0.597 0.932 0.207
B 0.072 0.731 0.801
B 0.265 0.600 0.202
B 0.727 0.407 0.801
B 0.935 0.270 0.190
B 0.395 0.062 0.801
Pb 0.996 0.004 0.994
Pb 0.669 0.672 0.994
Pb 0.115 0.450 0.649
Pb 0.337 0.331 0.994
Pb 0.781 0.116 0.652
O 0.668 0.045 0.202
O 0.417 0.002 0.202
O 0.710 0.752 0.201
O 0.153 0.547 0.803
O 0.173 0.812 0.801
O 0.887 0.831 0.806
O 0.339 0.710 0.199
O 0.084 0.673 0.200
O 0.375 0.419 0.199
O 0.805 0.222 0.807
O 0.827 0.488 0.803
O 0.544 0.508 0.800
O 0.004 0.385 0.187
O 0.755 0.339 0.187
O 0.050 0.090 0.187
O 0.477 0.879 0.801
O 0.496 0.140 0.807
O 0.212 0.163 0.802
Sn has 3 O at 2.05–2.08 Å; B has 3 O at 1.37–1.38 Å; Pb has 3 or 6 O at 2.20–2.62 Å.
Volume 16.47 Å³/atom. Energy +2.3 meV/atom.

S21, with 33 atoms in the cell that was calculated:
P1; a 5.008, b 8.553, c 13.211, α 78.0, β 79.7, γ 74.9
Sn 0.491 0.654 0.259
Sn 0.467 0.356 0.744
Sn 0.855 0.688 0.586
Sn 0.772 0.358 0.072
B 0.586 0.202 0.541
B 0.349 0.815 0.463
B 0.962 0.214 0.868
B 0.667 0.800 0.792
B 0.296 0.204 0.204
B 0.989 0.803 0.135
Pb 0.478 0.999 0.998
Pb 0.813 0.012 0.327
Pb 0.188 0.641 0.934
Pb 0.091 0.340 0.414
Pb 0.132 0.004 0.681
O 0.765 0.199 0.449
O 0.279 0.784 0.375
O 0.166 0.221 0.784
O 0.706 0.194 0.854
O 0.792 0.788 0.220
O 0.254 0.808 0.148
O 0.017 0.218 0.966
O 0.610 0.837 0.690
O 0.520 0.192 0.126
O 0.025 0.245 0.185
O 0.143 0.835 0.547
O 0.615 0.828 0.469
O 0.342 0.166 0.307
O 0.927 0.818 0.035
O 0.675 0.223 0.628
O 0.319 0.185 0.542
O 0.447 0.826 0.871
O 0.939 0.745 0.807
Sn has 3 O at 2.04–2.10 Å; B has 3 O at 1.36–1.39 Å; Pb has 3 or 6 O at 2.17–2.77 Å.
Volume 16.05 Å³/atom. Energy +2.3 meV/atom.

S22, with 33 atoms in the cell that was calculated:
P1; a 5.002, b 8.561, c 13.304, α 77.7, β 79.4, γ 73.8
Sn 0.183 0.339 0.394
Sn 0.254 0.651 0.910
Sn 0.846 0.328 0.061
Sn 0.923 0.649 0.580
B 0.428 0.796 0.456
B 0.709 0.191 0.521
B 0.117 0.792 0.117
B 0.362 0.195 0.190
B 0.759 0.794 0.788
B 0.029 0.199 0.859
Pb 0.504 0.356 0.720
Pb 0.601 0.646 0.244
Pb 0.570 0.997 0.979
Pb 0.228 0.000 0.655
Pb 0.898 0.988 0.318
O 0.368 0.815 0.357
O 0.770 0.180 0.620
O 0.941 0.773 0.209
O 0.374 0.820 0.121
O 0.753 0.244 0.847
O 0.246 0.171 0.780
O 0.041 0.783 0.025
O 0.427 0.205 0.284
O 0.010 0.821 0.802
O 0.559 0.781 0.873
O 0.436 0.211 0.507
O 0.925 0.177 0.440
O 0.708 0.789 0.692
O 0.094 0.176 0.960
O 0.690 0.806 0.470
O 0.234 0.774 0.542
O 0.091 0.205 0.178
O 0.580 0.170 0.110
Sn has 3 O at 2.06–2.10 Å; B has 3 O at 1.36–1.39 Å; Pb has 3 or 6 O at 2.18–2.70 Å.
Volume 16.05 Å³/atom. Energy +2.4 meV/atom.

S23, with 33 atoms in the cell that was calculated:
P1; a 5.022, b 9.671, c 11.995, α 74.9, β 89.9, γ 75.1
Sn 0.356 0.828 0.325
Sn 0.018 0.497 0.333
Sn 0.991 0.503 0.666
Sn 0.652 0.171 0.674
B 0.169 0.144 0.156
B 0.505 0.511 0.177
B 0.868 0.809 0.485
B 0.141 0.191 0.514
B 0.504 0.488 0.822
B 0.839 0.856 0.843
Pb 0.335 0.839 0.002
Pb 0.336 0.841 0.659
Pb 0.004 0.500 0.999
Pb 0.672 0.161 0.997
Pb 0.673 0.158 0.341
O 0.349 0.048 0.246
O 0.350 0.606 0.080
O 0.002 0.893 0.406
O 0.591 0.824 0.467
O 0.120 0.841 0.840
O 0.744 0.773 0.938
O 0.005 0.719 0.589
O 0.004 0.280 0.410
O 0.227 0.499 0.809
O 0.625 0.579 0.741
O 0.783 0.501 0.190
O 0.384 0.421 0.259
O 0.659 0.394 0.920
O 0.660 0.951 0.753
O 0.888 0.159 0.159
O 0.265 0.228 0.062
O 0.417 0.176 0.533
O 0.006 0.106 0.593
Sn has 3 O at 2.06–2.09 Å; B has 3 O at 1.37–1.38 Å; Pb has 3 or 6 O at 2.18–2.66 Å.
Volume 16.43 Å³/atom. Energy +2.4 meV/atom.

S24, with 33 atoms in the cell that was calculated:
P1; a 5.030, b 8.520, c 13.236, α 77.4, β 79.2, γ 72.8
Sn 0.148 0.142 0.841
Sn 0.342 0.861 0.643
Sn 0.723 0.835 0.981
Sn 0.774 0.165 0.498
B 0.547 0.718 0.444
B 0.922 0.311 0.044
B 0.842 0.709 0.777
B 0.284 0.300 0.378
B 0.227 0.685 0.111
B 0.638 0.291 0.713
Pb 0.407 0.501 0.897
Pb 0.439 0.154 0.158
Pb 0.727 0.503 0.248
Pb 0.014 0.854 0.312
Pb 0.072 0.504 0.583
O 0.376 0.705 0.538
O 0.115 0.278 0.958
O 0.699 0.699 0.701
O 0.104 0.733 0.755
O 0.359 0.296 0.733
O 0.776 0.295 0.793
O 0.728 0.678 0.881
O 0.461 0.268 0.289
O 0.491 0.708 0.099
O 0.105 0.683 0.026
O 0.638 0.335 0.044
O 0.017 0.315 0.134
O 0.087 0.660 0.211
O 0.776 0.295 0.612
O 0.832 0.693 0.443
O 0.446 0.756 0.350
O 0.003 0.308 0.389
O 0.395 0.331 0.458
Sn has 3 O at 2.05–2.09 Å; B has 3 O at 1.36–1.39 Å; Pb has 3 or 6 O at 2.20–2.73 Å.
Volume 15.89 Å³/atom. Energy +2.4 meV/atom.

S25, with 33 atoms in the cell that was calculated:
P1; a 5.011, b 8.326, c 13.262, α 90.0, β 79.1, γ 90.0
Sn 0.526 0.661 0.232
Sn 0.079 0.337 0.118
Sn 0.406 0.337 0.453
Sn 0.744 0.331 0.787
B 0.189 0.195 0.897
B 0.407 0.801 0.451
B 0.521 0.204 0.231
B 0.737 0.798 0.787
B 0.851 0.200 0.563
B 0.083 0.802 0.122
Pb 0.632 0.993 0.011
Pb 0.854 0.650 0.563
Pb 0.965 0.999 0.340
Pb 0.183 0.649 0.898
Pb 0.296 0.989 0.674
O 0.398 0.193 0.813
O 0.579 0.800 0.357
O 0.731 0.199 0.148
O 0.256 0.199 0.217
O 0.804 0.803 0.135
O 0.205 0.805 0.207
O 0.574 0.199 0.329
O 0.914 0.801 0.694
O 0.059 0.196 0.478
O 0.586 0.197 0.549
O 0.130 0.807 0.457
O 0.512 0.803 0.540
O 0.911 0.198 0.660
O 0.241 0.807 0.026
O 0.245 0.192 0.995
O 0.924 0.190 0.883
O 0.461 0.800 0.789
O 0.833 0.798 0.877
Sn has 3 O at 2.05–2.08 Å; B has 3 O at 1.37–1.38 Å; Pb has 3 or 6 O at 2.20–2.63 Å.
Volume 16.47 Å³/atom. Energy +2.5 meV/atom.

S26, with 33 atoms in the cell that was calculated:
P1; a 8.319, b 8.681, c 8.681, α 60.0, β 90.0, γ 90.0
Sn 0.772 0.330 0.333
Sn 0.095 0.996 0.336
Sn 0.095 0.661 0.000
Sn 0.094 0.333 0.665
B 0.630 0.657 0.004
B 0.234 0.663 0.667
B 0.629 0.332 0.661
B 0.229 0.330 0.334
B 0.630 0.001 0.336
B 0.228 0.997 0.001
Pb 0.436 0.666 0.331
Pb 0.779 0.997 0.000
Pb 0.436 0.327 0.000
Pb 0.780 0.664 0.667
Pb 0.436 0.996 0.670
O 0.624 0.920 0.234
O 0.236 0.845 0.558
O 0.233 0.218 0.265
O 0.631 0.184 0.254
O 0.630 0.555 0.187
O 0.233 0.261 0.515
O 0.626 0.576 0.903
O 0.233 0.511 0.222
O 0.232 0.884 0.932
O 0.625 0.840 0.924
O 0.623 0.230 0.843
O 0.232 0.928 0.182
O 0.631 0.251 0.559
O 0.231 0.178 0.889
O 0.237 0.554 0.596
O 0.626 0.515 0.580
O 0.626 0.900 0.518
O 0.236 0.591 0.849
Sn has 3 O at 2.05–2.08 Å; B has 3 O at 1.37–1.38 Å; Pb has 3 or 6 O at 2.20–2.62 Å.
Volume 16.45 Å³/atom. Energy +2.5 meV/atom.

S27, with 33 atoms in the cell that was calculated:
P1; a 5.010, b 9.714, c 12.037, α 74.3, β 90.0, γ 75.1
Sn 0.457 0.994 0.342
Sn 0.121 0.662 0.672
Sn 0.126 0.659 0.004
Sn 0.784 0.331 0.008
B 0.294 0.305 0.495
B 0.611 0.680 0.516
B 0.965 0.971 0.831
B 0.275 0.351 0.852
B 0.637 0.643 0.160
B 0.942 0.019 0.185
Pb 0.460 0.983 0.669
Pb 0.455 0.994 0.005
Pb 0.125 0.657 0.336
Pb 0.791 0.317 0.335
Pb 0.789 0.321 0.673
O 0.471 0.215 0.589
O 0.669 0.776 0.418
O 0.070 0.062 0.744
O 0.687 0.979 0.827
O 0.149 0.934 0.270
O 0.677 0.003 0.197
O 0.136 0.876 0.926
O 0.331 0.447 0.753
O 0.357 0.656 0.149
O 0.757 0.731 0.077
O 0.820 0.596 0.600
O 0.347 0.663 0.528
O 0.793 0.550 0.259
O 0.000 0.112 0.086
O 0.017 0.310 0.494
O 0.390 0.395 0.404
O 0.489 0.263 0.933
O 0.012 0.335 0.866
Sn has 3 O at 2.05–2.08 Å; B has 3 O at 1.37–1.38 Å; Pb has 3 or 6 O at 2.20–2.63 Å.
Volume 16.47 Å³/atom. Energy +2.6 meV/atom.

S83, with 33 atoms in the cell that was calculated:
P1; a 5.002, b 10.092, c 11.163, α 102.8, β 102.3, γ 90.1
Sn 0.850 0.859 0.187
Sn 0.468 0.789 0.445
Sn 0.502 0.191 0.521
Sn 0.651 0.437 0.786
B 0.158 0.621 0.846
B 0.750 0.173 0.964
B 0.257 0.834 0.024
B 0.413 0.494 0.310
B 0.918 0.160 0.357
B 0.042 0.830 0.631
Pb 0.821 0.469 0.137
Pb 0.985 0.492 0.518
Pb 0.652 0.844 0.817
Pb 0.151 0.136 0.773
Pb 0.322 0.166 0.151
O 0.686 0.248 0.073
O 0.321 0.717 0.945
O 0.238 0.410 0.210
O 0.692 0.483 0.319
O 0.285 0.533 0.769
O 0.880 0.619 0.826
O 0.314 0.589 0.395
O 0.990 0.055 0.271
O 0.290 0.833 0.599
O 0.824 0.742 0.563
O 0.994 0.871 0.024
O 0.473 0.914 0.102
O 0.017 0.916 0.744
O 0.624 0.394 0.596
O 0.015 0.183 0.950
O 0.557 0.085 0.875
O 0.648 0.182 0.360
O 0.119 0.249 0.440
Sn has 3 O at 2.05–2.12 Å; B has 3 O at 1.35–1.40 Å; Pb has 3 to 6 O at 2.18–2.82 Å (uncounted ones from 2.87).
Volume 16.24 Å³/atom. Energy +6.8 meV/atom.
By those neighbours, the Sn polyhedra share corners with one another and form isolated groups; the B polyhedra share corners with one another and form isolated groups; the Pb polyhedra share corners with one another and form chains. All the bonds between cations and anions together form sheets.

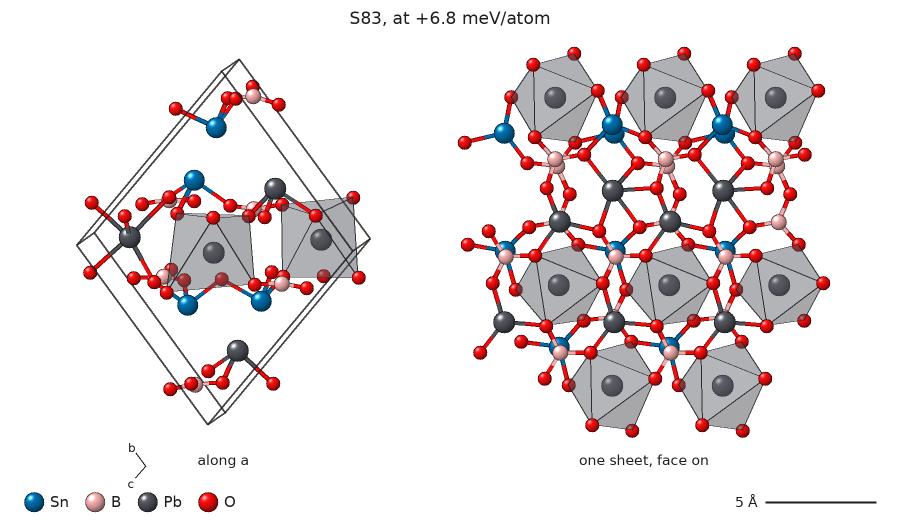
S83, at +6.8 meV/atom, seen along a (left) and as one sheet, face on (right), with its conventional cell outlined. Polyhedra are drawn round Pb where four to nine neighbours enclose it.

S84, with 33 atoms in the cell that was calculated:
P1; a 5.029, b 8.395, c 13.186, α 79.4, β 79.1, γ 87.9
Sn 0.695 0.301 0.760
Sn 0.353 0.375 0.403
Sn 0.979 0.663 0.180
Sn 0.501 0.347 0.132
B 0.447 0.824 0.252
B 0.350 0.845 0.443
B 0.793 0.230 0.530
B 0.029 0.189 0.057
B 0.705 0.771 0.780
B 0.148 0.149 0.867
Pb 0.606 0.924 0.997
Pb 0.133 0.614 0.908
Pb 0.247 0.988 0.654
Pb 0.783 0.675 0.552
Pb 0.875 0.076 0.313
O 0.279 0.839 0.347
O 0.859 0.210 0.628
O 0.721 0.842 0.236
O 0.325 0.796 0.174
O 0.895 0.123 0.850
O 0.367 0.149 0.788
O 0.982 0.770 0.025
O 0.756 0.169 0.072
O 0.979 0.777 0.780
O 0.526 0.745 0.874
O 0.527 0.232 0.518
O 0.997 0.239 0.442
O 0.614 0.795 0.686
O 0.199 0.175 0.962
O 0.605 0.881 0.453
O 0.152 0.815 0.530
O 0.150 0.223 0.134
O 0.496 0.240 0.286
Sn has 3 O at 2.05–2.10 Å; B has 3 O at 1.36–1.40 Å; Pb has 3 to 6 O at 2.18–2.70 Å.
Volume 16.28 Å³/atom. Energy +6.8 meV/atom.
By those neighbours, the Sn polyhedra share corners with one another and form isolated groups; the B polyhedra share corners with one another and form isolated groups; the Pb polyhedra share corners with one another and form chains. All the bonds between cations and anions together form sheets.

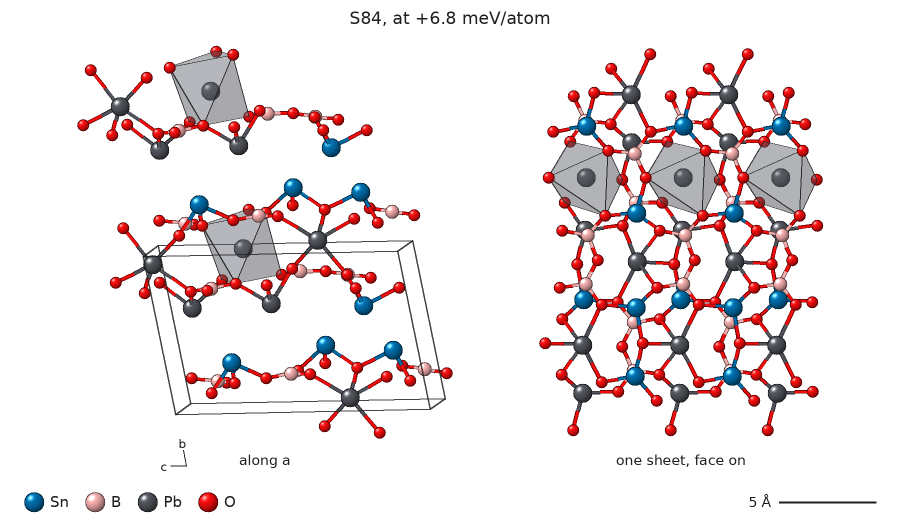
S84, at +6.8 meV/atom, seen along a (left) and as one sheet, face on (right), with its conventional cell outlined. Polyhedra are drawn round Pb where four to nine neighbours enclose it.

S98, with 33 atoms in the cell that was calculated:
P1; a 5.002, b 8.536, c 13.328, α 78.3, β 79.5, γ 74.6
Sn 0.631 0.660 0.270
Sn 0.527 0.344 0.744
Sn 0.919 0.671 0.590
Sn 0.830 0.659 0.843
B 0.735 0.176 0.547
B 0.405 0.815 0.468
B 0.028 0.198 0.875
B 0.202 0.783 0.945
B 0.369 0.226 0.212
B 0.107 0.777 0.141
Pb 0.556 0.025 0.008
Pb 0.860 0.371 0.079
Pb 0.914 0.013 0.330
Pb 0.229 0.335 0.432
Pb 0.228 0.978 0.687
O 0.540 0.203 0.633
O 0.560 0.823 0.372
O 0.896 0.195 0.794
O 0.306 0.203 0.860
O 0.820 0.815 0.152
O 0.240 0.755 0.225
O 0.892 0.182 0.976
O 0.932 0.810 0.928
O 0.641 0.233 0.210
O 0.272 0.229 0.121
O 0.125 0.820 0.478
O 0.525 0.806 0.555
O 0.200 0.211 0.305
O 0.270 0.764 0.045
O 0.015 0.163 0.548
O 0.643 0.169 0.457
O 0.413 0.780 0.866
O 0.886 0.808 0.703
Sn has 3 O at 2.05–2.10 Å; B has 3 O at 1.35–1.40 Å; Pb has 3 to 6 O at 2.19–2.83 Å (uncounted ones from 2.87).
Volume 16.13 Å³/atom. Energy +7.9 meV/atom.
By those neighbours, the Sn polyhedra share corners with one another and form isolated groups; the B polyhedra share corners with one another and form isolated groups; the Pb polyhedra share corners with one another and form chains. All the bonds between cations and anions together form sheets.

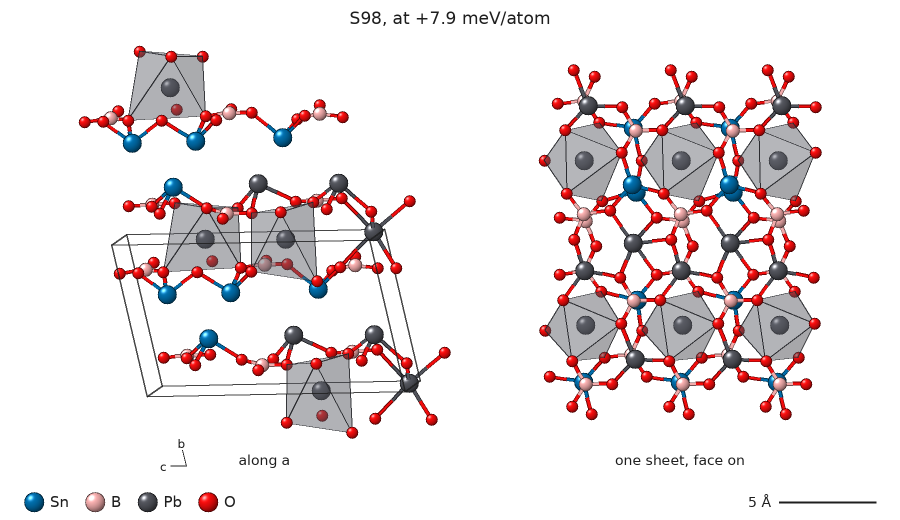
S98, at +7.9 meV/atom, seen along a (left) and as one sheet, face on (right), with its conventional cell outlined. Polyhedra are drawn round Pb where four to nine neighbours enclose it.

S99, with 33 atoms in the cell that was calculated:
P1; a 4.988, b 10.061, c 11.244, α 103.2, β 101.6, γ 91.5
Sn 0.866 0.471 0.151
Sn 0.876 0.868 0.208
Sn 0.493 0.191 0.517
Sn 0.636 0.446 0.781
B 0.148 0.626 0.835
B 0.738 0.194 0.962
B 0.259 0.811 0.038
B 0.415 0.477 0.308
B 0.897 0.168 0.347
B 0.073 0.829 0.637
Pb 0.993 0.494 0.516
Pb 0.485 0.793 0.448
Pb 0.659 0.857 0.829
Pb 0.141 0.147 0.775
Pb 0.334 0.156 0.142
O 0.666 0.281 0.063
O 0.317 0.712 0.939
O 0.221 0.381 0.223
O 0.690 0.472 0.306
O 0.272 0.540 0.754
O 0.869 0.629 0.808
O 0.320 0.576 0.391
O 0.953 0.081 0.243
O 0.343 0.828 0.627
O 0.877 0.739 0.553
O 0.997 0.846 0.040
O 0.471 0.877 0.130
O 0.009 0.922 0.739
O 0.606 0.394 0.591
O 0.008 0.192 0.953
O 0.542 0.102 0.877
O 0.626 0.186 0.354
O 0.099 0.237 0.445
Sn has 3 O at 2.04–2.11 Å; B has 3 O at 1.35–1.40 Å; Pb has 3 to 6 O at 2.19–2.69 Å.
Volume 16.26 Å³/atom. Energy +8.0 meV/atom.
By those neighbours, the Sn polyhedra share corners with one another and form isolated groups; the B polyhedra share corners with one another and form isolated groups; the Pb polyhedra share corners with one another and form chains. All the bonds between cations and anions together form sheets.

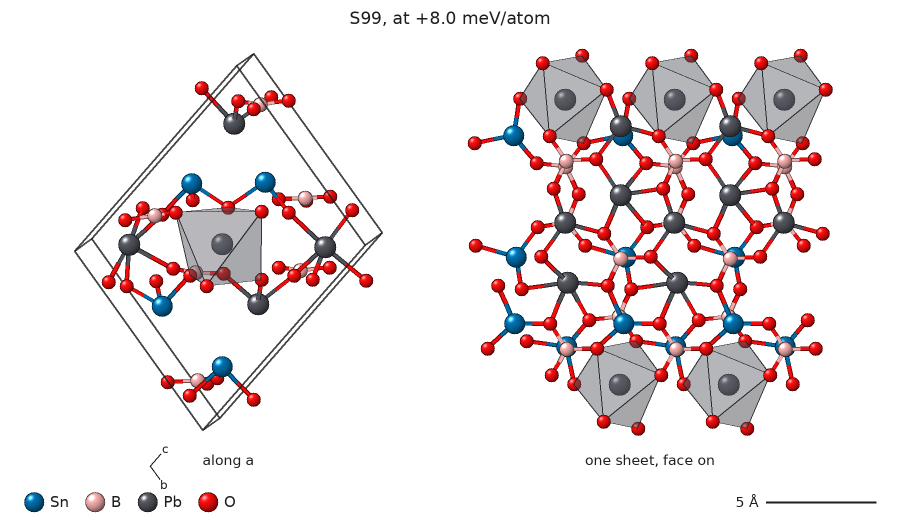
S99, at +8.0 meV/atom, seen along a (left) and as one sheet, face on (right), with its conventional cell outlined. Polyhedra are drawn round Pb where four to nine neighbours enclose it.

The lowest state's formation energy from the elements is -1.900 eV per atom. It lies at +127.2 meV/atom against the lowest mixture of the competing phases that were tried. At 0 K in this potential, Sn4B6Pb5O18 is unstable against decomposition into SnO2, B4PbO7, Pb and Sn. In this potential, at 100 and 200 K Sn4B6Pb5O18 is unstable, and would split into B4PbO7, Pb, Sn and SnO2; at 300, 450, 600, 750 and 900 K it is unstable, and would split into B4PbO7, Pb, Sn3B4O9 and SnO2.
